# The melt: density, structure, diffusion, conductivity and viscosity: Na13Li5Cu4Ag2Cl24, polymorph F3

The nominal charges in Na13Li5Cu4Ag2Cl24 are Na +1, Li +1, Cu +1, Ag +1 and Cl -1.

Classical molecular dynamics of the melt in a learned interatomic potential, with diffusion from mean squared displacements and viscosity from the Green–Kubo relation. A melt has no memory of a polymorph, so this holds for the composition. The box holds 384 atoms for 82 ps, so the melt cannot part into two liquids or lose a gas as a real one might, and diffusion in so small a box is somewhat too slow. The nuclei are classical, and the potential has no explicit electrons.

A box of 384 atoms was melted at 1200 K and drawn out into a cube. Copies were run at 1.05, 1.2 and 1.35 times 760 K, from which a slab of polymorph F3 showed signs of melting beside its melt in the runs on the crystal. The melting point may lie well below that. Each settled for 12 ps and was measured for 20 ps at zero pressure, and then ran for 50 ps at its mean volume with a weak thermostat. The time step was 2 fs.

A run is left out if it swelled to over 2.5 times the volume of the crystal at rest, as when something boils off, or if its volume drifted steadily by over 6% from the first three tenths of the measured stretch to the last three. So is any run hotter than one that swelled.

| T (K) | Volume over the crystal's | Drift (%) | Kept |
| --- | --- | --- | --- |
| 800 | 1.31 ± 0.01 | -0.9 | yes |
| 910 | 1.36 ± 0.01 | 0.0 | yes |
| 1030 | 1.41 ± 0.01 | -0.5 | yes |

## Density and heat capacity

The enthalpy is measured from the crystal at rest, whose volume is 20.40 Å³ per atom. Errors are from five blocks, and are doubled, since a melt's blocks are correlated. The density is 1.66054 × 34.464/V, where 34.464 is the mean atomic mass.

| T set (K) | T found (K) | Enthalpy (meV/atom) | V (Å³/atom) | Density (g/cm³) |
| --- | --- | --- | --- | --- |
| 800 | 802 | 305.5 ± 5.1 | 26.80 ± 0.26 | 2.136 ± 0.021 |
| 910 | 910 | 343.3 ± 4.5 | 27.73 ± 0.14 | 2.064 ± 0.011 |
| 1030 | 1017 | 380.2 ± 3.9 | 28.68 ± 0.13 | 1.995 ± 0.009 |

A melt that is still settling, or boiling, shows a drift. These are successive tenths of each measured stretch, as the enthalpy and V.

| Tenth | 800 K | 910 K | 1030 K |
| --- | --- | --- | --- |
| 1 | 304.4, 26.89 | 343.3, 28.07 | 382.2, 28.64 |
| 2 | 301.0, 26.72 | 344.4, 27.42 | 388.2, 28.97 |
| 3 | 302.2, 26.60 | 346.7, 27.49 | 394.3, 28.67 |
| 4 | 312.6, 26.77 | 344.3, 27.70 | 371.9, 28.49 |
| 5 | 320.2, 27.10 | 342.5, 27.91 | 372.6, 28.98 |
| 6 | 309.1, 27.42 | 342.3, 28.07 | 375.1, 28.72 |
| 7 | 302.4, 26.98 | 345.6, 27.69 | 379.6, 28.51 |
| 8 | 298.6, 26.54 | 352.8, 27.79 | 378.0, 28.75 |
| 9 | 303.6, 26.33 | 333.7, 27.72 | 375.0, 28.33 |
| 10 | 300.4, 26.60 | 337.6, 27.48 | 384.7, 28.73 |

A straight line's slope is Σ (T − T̄) y / Σ (T − T̄)², with the temperatures found, and its error is from the points' errors or their scatter, whichever is larger. With y = ln V the expansion is 7.31/23113 = 316 ± 50 × 10⁻⁶/K, and with y the enthalpy the heat capacity is 8031/23113 = 0.3475 meV/K per atom, or 4.03 ± 0.35 k.

## Structure

g(r) is the density of one element's atoms at a distance r from another's, over their mean density. It was gathered in steps of 0.05 Å, and is printed in steps of 0.1 Å from the first that isn't empty.

At 800 K:

| r (Å) | Li–Li | Li–Na | Li–Cl | Li–Cu | Li–Ag | Na–Na | Na–Cl | Na–Cu | Na–Ag | Cl–Cl | Cl–Cu | Cl–Ag | Cu–Cu | Cu–Ag | Ag–Ag |
| --- | --- | --- | --- | --- | --- | --- | --- | --- | --- | --- | --- | --- | --- | --- | --- |
| 1.85 | 0 | 0 | 0 | 0 | 0 | 0 | 0 | 0 | 0 | 0 | 0 | 0 | 0 | 0 | 0 |
| 1.95 | 0 | 0 | 0.16 | 0 | 0 | 0 | 0 | 0 | 0 | 0 | 0.21 | 0 | 0 | 0 | 0 |
| 2.05 | 0 | 0 | 1.00 | 0 | 0 | 0 | 0 | 0 | 0 | 0 | 2.38 | 0 | 0 | 0 | 0 |
| 2.15 | 0 | 0 | 3.11 | 0 | 0 | 0 | 0 | 0 | 0 | 0 | 5.58 | 0.04 | 0 | 0 | 0 |
| 2.25 | 0 | 0 | 5.07 | 0.01 | 0 | 0 | 0.08 | 0 | 0 | 0 | 5.74 | 0.61 | 0.08 | 0 | 0 |
| 2.35 | 0.04 | 0 | 5.38 | 0.10 | 0 | 0 | 0.50 | 0 | 0 | 0 | 3.96 | 2.39 | 0.32 | 0.02 | 0 |
| 2.45 | 0.04 | 0.01 | 4.06 | 0.14 | 0 | 0 | 1.65 | 0 | 0.01 | 0 | 2.29 | 4.01 | 0.91 | 0.21 | 0 |
| 2.55 | 0.09 | 0.02 | 2.98 | 0.37 | 0.02 | 0 | 3.11 | 0.05 | 0.01 | 0 | 1.43 | 4.26 | 1.18 | 0.90 | 0.16 |
| 2.65 | 0.26 | 0.04 | 1.98 | 0.44 | 0.29 | 0.01 | 3.91 | 0.12 | 0.05 | 0 | 0.94 | 3.46 | 1.41 | 1.05 | 0.22 |
| 2.75 | 0.43 | 0.12 | 1.33 | 0.79 | 0.34 | 0.02 | 3.74 | 0.21 | 0.08 | 0 | 0.72 | 2.62 | 1.22 | 1.39 | 0.95 |
| 2.85 | 0.63 | 0.25 | 0.90 | 0.77 | 0.49 | 0.04 | 3.17 | 0.37 | 0.18 | 0 | 0.59 | 1.94 | 1.25 | 1.72 | 1.19 |
| 2.95 | 0.89 | 0.37 | 0.69 | 1.10 | 0.80 | 0.09 | 2.46 | 0.60 | 0.25 | 0.02 | 0.51 | 1.51 | 1.16 | 1.81 | 1.18 |
| 3.05 | 1.08 | 0.58 | 0.52 | 1.20 | 0.93 | 0.14 | 1.86 | 0.79 | 0.47 | 0.08 | 0.47 | 1.05 | 1.46 | 1.62 | 1.43 |
| 3.15 | 1.24 | 0.85 | 0.48 | 1.39 | 1.14 | 0.28 | 1.42 | 1.06 | 0.77 | 0.22 | 0.52 | 0.82 | 1.33 | 1.65 | 1.29 |
| 3.25 | 1.32 | 1.16 | 0.39 | 1.37 | 1.23 | 0.43 | 1.12 | 1.18 | 0.82 | 0.48 | 0.50 | 0.73 | 1.42 | 1.81 | 1.99 |
| 3.35 | 1.66 | 1.36 | 0.37 | 1.41 | 1.34 | 0.69 | 0.92 | 1.31 | 1.07 | 0.80 | 0.49 | 0.71 | 1.22 | 1.36 | 1.69 |
| 3.45 | 1.51 | 1.49 | 0.35 | 1.37 | 1.24 | 0.85 | 0.76 | 1.43 | 1.30 | 1.19 | 0.50 | 0.64 | 1.16 | 1.71 | 1.56 |
| 3.55 | 1.59 | 1.53 | 0.35 | 1.34 | 1.49 | 1.12 | 0.64 | 1.51 | 1.36 | 1.56 | 0.55 | 0.59 | 1.17 | 1.42 | 1.63 |
| 3.65 | 1.58 | 1.60 | 0.40 | 1.42 | 1.32 | 1.31 | 0.57 | 1.57 | 1.42 | 1.88 | 0.57 | 0.61 | 1.03 | 1.52 | 1.47 |
| 3.75 | 1.51 | 1.66 | 0.38 | 1.36 | 1.37 | 1.45 | 0.54 | 1.51 | 1.55 | 2.08 | 0.61 | 0.55 | 1.07 | 1.34 | 1.57 |
| 3.85 | 1.46 | 1.62 | 0.44 | 1.29 | 1.31 | 1.58 | 0.51 | 1.49 | 1.46 | 2.16 | 0.63 | 0.58 | 1.13 | 1.48 | 1.48 |
| 3.95 | 1.42 | 1.63 | 0.44 | 1.29 | 1.14 | 1.61 | 0.51 | 1.46 | 1.55 | 2.12 | 0.67 | 0.65 | 0.80 | 1.07 | 1.44 |
| 4.05 | 1.42 | 1.61 | 0.54 | 1.16 | 1.32 | 1.67 | 0.48 | 1.45 | 1.43 | 2.05 | 0.69 | 0.58 | 1.04 | 1.22 | 1.53 |
| 4.15 | 1.31 | 1.45 | 0.58 | 1.14 | 1.27 | 1.67 | 0.52 | 1.38 | 1.51 | 1.92 | 0.77 | 0.58 | 1.00 | 1.31 | 1.42 |
| 4.25 | 1.34 | 1.41 | 0.63 | 1.15 | 1.15 | 1.61 | 0.51 | 1.31 | 1.34 | 1.74 | 0.79 | 0.69 | 0.80 | 1.08 | 1.25 |
| 4.35 | 1.18 | 1.44 | 0.66 | 0.95 | 1.07 | 1.55 | 0.53 | 1.29 | 1.34 | 1.55 | 0.84 | 0.72 | 0.78 | 0.97 | 0.94 |
| 4.45 | 1.07 | 1.34 | 0.73 | 0.96 | 1.11 | 1.45 | 0.57 | 1.21 | 1.19 | 1.35 | 0.84 | 0.73 | 0.81 | 0.79 | 1.09 |
| 4.55 | 1.10 | 1.35 | 0.82 | 0.96 | 1.09 | 1.36 | 0.60 | 1.19 | 1.18 | 1.18 | 0.92 | 0.73 | 0.77 | 1.07 | 1.06 |
| 4.65 | 0.98 | 1.22 | 0.87 | 0.86 | 1.11 | 1.29 | 0.63 | 1.11 | 1.16 | 1.09 | 0.99 | 0.74 | 0.62 | 0.98 | 1.23 |
| 4.75 | 0.83 | 1.21 | 0.97 | 0.75 | 1.10 | 1.25 | 0.69 | 1.10 | 1.12 | 0.98 | 1.04 | 0.84 | 0.80 | 0.88 | 1.05 |
| 4.85 | 0.90 | 1.11 | 1.02 | 0.81 | 1.00 | 1.17 | 0.74 | 1.04 | 1.10 | 0.90 | 1.04 | 0.86 | 0.69 | 0.82 | 1.48 |
| 4.95 | 0.74 | 1.05 | 1.08 | 0.75 | 0.82 | 1.17 | 0.82 | 0.99 | 1.03 | 0.83 | 1.06 | 0.94 | 0.81 | 0.90 | 1.23 |
| 5.05 | 0.63 | 0.97 | 1.12 | 0.69 | 0.89 | 1.15 | 0.86 | 0.93 | 1.08 | 0.82 | 1.14 | 0.99 | 0.66 | 0.87 | 0.82 |
| 5.15 | 0.75 | 0.93 | 1.21 | 0.75 | 0.93 | 1.11 | 0.95 | 0.87 | 1.05 | 0.77 | 1.18 | 1.02 | 0.69 | 0.75 | 1.00 |
| 5.25 | 0.68 | 0.86 | 1.24 | 0.80 | 0.77 | 1.06 | 1.00 | 0.84 | 0.98 | 0.78 | 1.23 | 1.09 | 0.71 | 0.86 | 0.83 |
| 5.35 | 0.65 | 0.78 | 1.28 | 0.79 | 0.78 | 1.01 | 1.08 | 0.81 | 0.91 | 0.74 | 1.27 | 1.19 | 0.77 | 0.80 | 1.11 |
| 5.45 | 0.61 | 0.74 | 1.34 | 0.84 | 0.74 | 0.93 | 1.13 | 0.79 | 0.88 | 0.72 | 1.27 | 1.14 | 0.75 | 0.90 | 0.76 |
| 5.55 | 0.74 | 0.70 | 1.35 | 0.87 | 0.69 | 0.92 | 1.19 | 0.79 | 0.82 | 0.71 | 1.25 | 1.22 | 0.74 | 0.87 | 0.95 |
| 5.65 | 0.67 | 0.68 | 1.34 | 0.83 | 0.77 | 0.85 | 1.24 | 0.80 | 0.80 | 0.69 | 1.26 | 1.26 | 0.73 | 0.79 | 0.79 |
| 5.75 | 0.72 | 0.69 | 1.33 | 0.94 | 0.75 | 0.82 | 1.29 | 0.81 | 0.84 | 0.69 | 1.26 | 1.28 | 0.83 | 0.86 | 0.87 |
| 5.85 | 0.77 | 0.69 | 1.31 | 0.94 | 0.84 | 0.79 | 1.32 | 0.81 | 0.76 | 0.70 | 1.20 | 1.25 | 0.81 | 0.82 | 1.12 |
| 5.95 | 0.79 | 0.71 | 1.29 | 0.98 | 0.75 | 0.78 | 1.32 | 0.84 | 0.76 | 0.71 | 1.13 | 1.26 | 0.90 | 0.93 | 0.82 |

At 910 K:

| r (Å) | Li–Li | Li–Na | Li–Cl | Li–Cu | Li–Ag | Na–Na | Na–Cl | Na–Cu | Na–Ag | Cl–Cl | Cl–Cu | Cl–Ag | Cu–Cu | Cu–Ag | Ag–Ag |
| --- | --- | --- | --- | --- | --- | --- | --- | --- | --- | --- | --- | --- | --- | --- | --- |
| 1.85 | 0 | 0 | 0.01 | 0 | 0 | 0 | 0 | 0 | 0 | 0 | 0 | 0 | 0 | 0 | 0 |
| 1.95 | 0 | 0 | 0.21 | 0 | 0 | 0 | 0 | 0 | 0 | 0 | 0.29 | 0 | 0 | 0 | 0 |
| 2.05 | 0 | 0 | 1.32 | 0 | 0 | 0 | 0 | 0 | 0 | 0 | 2.79 | 0 | 0 | 0 | 0 |
| 2.15 | 0.02 | 0 | 3.43 | 0.01 | 0 | 0 | 0 | 0 | 0 | 0 | 5.71 | 0.04 | 0 | 0 | 0 |
| 2.25 | 0 | 0 | 4.86 | 0.02 | 0 | 0 | 0.11 | 0 | 0 | 0 | 5.51 | 0.75 | 0.21 | 0 | 0 |
| 2.35 | 0.03 | 0 | 4.99 | 0.04 | 0 | 0 | 0.67 | 0 | 0 | 0 | 3.85 | 2.68 | 0.36 | 0.14 | 0 |
| 2.45 | 0.01 | 0.01 | 4.10 | 0.25 | 0.07 | 0 | 1.86 | 0.02 | 0.01 | 0 | 2.27 | 4.09 | 0.79 | 0.28 | 0 |
| 2.55 | 0.16 | 0.02 | 2.84 | 0.37 | 0.07 | 0.01 | 3.18 | 0.05 | 0.02 | 0 | 1.37 | 4.23 | 1.08 | 0.63 | 0.25 |
| 2.65 | 0.37 | 0.06 | 1.99 | 0.59 | 0.19 | 0.01 | 3.67 | 0.12 | 0.06 | 0 | 0.97 | 3.45 | 1.17 | 1.21 | 0.23 |
| 2.75 | 0.58 | 0.13 | 1.43 | 0.73 | 0.32 | 0.02 | 3.48 | 0.26 | 0.08 | 0 | 0.77 | 2.51 | 1.13 | 1.25 | 0.49 |
| 2.85 | 0.86 | 0.26 | 0.98 | 0.87 | 0.66 | 0.04 | 3.03 | 0.45 | 0.20 | 0.01 | 0.65 | 1.66 | 1.45 | 1.34 | 1.56 |
| 2.95 | 1.02 | 0.40 | 0.69 | 1.11 | 0.84 | 0.09 | 2.35 | 0.65 | 0.35 | 0.03 | 0.58 | 1.37 | 1.28 | 1.29 | 0.97 |
| 3.05 | 1.34 | 0.59 | 0.57 | 1.36 | 1.04 | 0.16 | 1.86 | 0.80 | 0.53 | 0.11 | 0.52 | 1.12 | 1.40 | 1.29 | 1.53 |
| 3.15 | 1.17 | 0.85 | 0.50 | 1.32 | 1.04 | 0.30 | 1.45 | 1.07 | 0.70 | 0.26 | 0.51 | 0.91 | 0.93 | 1.41 | 1.01 |
| 3.25 | 1.34 | 1.08 | 0.44 | 1.41 | 1.31 | 0.50 | 1.18 | 1.24 | 0.92 | 0.47 | 0.50 | 0.75 | 1.20 | 1.27 | 1.56 |
| 3.35 | 1.55 | 1.31 | 0.40 | 1.41 | 1.50 | 0.68 | 0.95 | 1.42 | 1.16 | 0.84 | 0.51 | 0.73 | 1.29 | 1.21 | 1.37 |
| 3.45 | 1.35 | 1.39 | 0.39 | 1.40 | 1.35 | 0.87 | 0.77 | 1.44 | 1.26 | 1.20 | 0.50 | 0.59 | 1.24 | 1.26 | 1.16 |
| 3.55 | 1.30 | 1.58 | 0.39 | 1.37 | 1.65 | 1.03 | 0.69 | 1.58 | 1.44 | 1.53 | 0.54 | 0.62 | 1.24 | 1.26 | 1.39 |
| 3.65 | 1.52 | 1.64 | 0.39 | 1.55 | 1.37 | 1.22 | 0.62 | 1.46 | 1.39 | 1.77 | 0.56 | 0.65 | 1.24 | 1.03 | 1.08 |
| 3.75 | 1.33 | 1.57 | 0.45 | 1.32 | 1.32 | 1.30 | 0.56 | 1.46 | 1.52 | 1.94 | 0.61 | 0.58 | 1.00 | 1.20 | 1.09 |
| 3.85 | 1.35 | 1.63 | 0.48 | 1.18 | 1.37 | 1.49 | 0.53 | 1.54 | 1.61 | 2.02 | 0.63 | 0.60 | 1.07 | 1.07 | 1.32 |
| 3.95 | 1.43 | 1.62 | 0.52 | 1.11 | 1.28 | 1.58 | 0.53 | 1.46 | 1.67 | 1.99 | 0.63 | 0.61 | 0.94 | 1.21 | 1.22 |
| 4.05 | 1.34 | 1.51 | 0.51 | 1.16 | 1.39 | 1.49 | 0.54 | 1.34 | 1.54 | 1.98 | 0.68 | 0.63 | 1.07 | 0.99 | 1.22 |
| 4.15 | 1.21 | 1.49 | 0.59 | 1.14 | 1.32 | 1.49 | 0.51 | 1.39 | 1.50 | 1.88 | 0.77 | 0.68 | 0.87 | 1.06 | 0.83 |
| 4.25 | 1.16 | 1.47 | 0.60 | 1.04 | 1.26 | 1.49 | 0.53 | 1.32 | 1.44 | 1.76 | 0.79 | 0.65 | 0.88 | 0.78 | 1.26 |
| 4.35 | 1.11 | 1.45 | 0.68 | 0.97 | 1.00 | 1.46 | 0.57 | 1.23 | 1.39 | 1.56 | 0.82 | 0.67 | 0.83 | 0.99 | 0.73 |
| 4.45 | 1.21 | 1.40 | 0.74 | 0.96 | 1.10 | 1.41 | 0.59 | 1.18 | 1.32 | 1.38 | 0.84 | 0.73 | 0.92 | 0.86 | 1.50 |
| 4.55 | 1.04 | 1.31 | 0.80 | 0.90 | 1.03 | 1.35 | 0.62 | 1.22 | 1.25 | 1.24 | 0.92 | 0.75 | 0.93 | 0.90 | 0.90 |
| 4.65 | 0.85 | 1.31 | 0.87 | 0.87 | 1.06 | 1.32 | 0.64 | 1.14 | 1.27 | 1.13 | 0.94 | 0.79 | 0.72 | 0.69 | 1.13 |
| 4.75 | 0.87 | 1.20 | 0.92 | 0.83 | 0.88 | 1.26 | 0.71 | 1.10 | 1.23 | 1.04 | 1.02 | 0.84 | 0.71 | 1.04 | 0.99 |
| 4.85 | 0.82 | 1.17 | 1.00 | 0.75 | 0.98 | 1.24 | 0.75 | 1.10 | 1.20 | 0.99 | 1.06 | 0.81 | 0.74 | 1.01 | 0.92 |
| 4.95 | 0.67 | 1.06 | 1.04 | 0.78 | 0.89 | 1.13 | 0.81 | 1.00 | 1.17 | 0.90 | 1.10 | 0.92 | 0.84 | 0.82 | 1.08 |
| 5.05 | 0.70 | 1.08 | 1.13 | 0.79 | 0.85 | 1.13 | 0.88 | 0.89 | 1.03 | 0.84 | 1.16 | 0.94 | 0.70 | 0.77 | 0.89 |
| 5.15 | 0.60 | 0.95 | 1.16 | 0.80 | 0.82 | 1.12 | 0.92 | 0.86 | 0.99 | 0.82 | 1.16 | 1.05 | 0.83 | 0.76 | 0.84 |
| 5.25 | 0.69 | 0.90 | 1.23 | 0.74 | 0.81 | 1.07 | 0.98 | 0.89 | 1.01 | 0.81 | 1.24 | 1.02 | 0.83 | 0.76 | 0.83 |
| 5.35 | 0.69 | 0.84 | 1.26 | 0.78 | 0.68 | 1.02 | 1.07 | 0.83 | 0.89 | 0.76 | 1.27 | 1.11 | 0.87 | 0.77 | 0.93 |
| 5.45 | 0.66 | 0.80 | 1.27 | 0.80 | 0.77 | 0.99 | 1.10 | 0.85 | 0.90 | 0.74 | 1.25 | 1.15 | 0.92 | 0.76 | 0.96 |
| 5.55 | 0.68 | 0.76 | 1.31 | 0.85 | 0.71 | 0.91 | 1.17 | 0.82 | 0.83 | 0.71 | 1.26 | 1.17 | 0.84 | 0.71 | 0.79 |
| 5.65 | 0.72 | 0.71 | 1.32 | 0.92 | 0.83 | 0.91 | 1.20 | 0.80 | 0.84 | 0.70 | 1.23 | 1.25 | 0.95 | 0.81 | 0.83 |
| 5.75 | 0.75 | 0.72 | 1.34 | 0.87 | 0.80 | 0.82 | 1.25 | 0.83 | 0.78 | 0.70 | 1.23 | 1.26 | 0.92 | 0.78 | 1.12 |
| 5.85 | 0.81 | 0.77 | 1.30 | 1.01 | 0.77 | 0.79 | 1.25 | 0.84 | 0.85 | 0.71 | 1.21 | 1.20 | 0.94 | 0.84 | 0.95 |
| 5.95 | 0.79 | 0.78 | 1.28 | 0.90 | 0.87 | 0.77 | 1.30 | 0.83 | 0.84 | 0.71 | 1.16 | 1.25 | 1.01 | 1.00 | 0.85 |

At 1030 K:

| r (Å) | Li–Li | Li–Na | Li–Cl | Li–Cu | Li–Ag | Na–Na | Na–Cl | Na–Cu | Na–Ag | Cl–Cl | Cl–Cu | Cl–Ag | Cu–Cu | Cu–Ag | Ag–Ag |
| --- | --- | --- | --- | --- | --- | --- | --- | --- | --- | --- | --- | --- | --- | --- | --- |
| 1.85 | 0 | 0 | 0.03 | 0 | 0 | 0 | 0 | 0 | 0 | 0 | 0.02 | 0 | 0 | 0 | 0 |
| 1.95 | 0 | 0 | 0.36 | 0 | 0 | 0 | 0 | 0 | 0 | 0 | 0.45 | 0 | 0 | 0 | 0 |
| 2.05 | 0 | 0 | 1.69 | 0 | 0 | 0 | 0 | 0 | 0 | 0 | 3.05 | 0 | 0 | 0 | 0 |
| 2.15 | 0 | 0 | 3.51 | 0 | 0 | 0 | 0.01 | 0 | 0 | 0 | 5.80 | 0.10 | 0 | 0 | 0 |
| 2.25 | 0.03 | 0 | 4.69 | 0.04 | 0.02 | 0 | 0.17 | 0 | 0 | 0 | 5.57 | 0.95 | 0.08 | 0 | 0 |
| 2.35 | 0.03 | 0 | 4.66 | 0.10 | 0 | 0 | 0.84 | 0 | 0 | 0 | 3.74 | 2.91 | 0.45 | 0.07 | 0 |
| 2.45 | 0.07 | 0.01 | 3.68 | 0.17 | 0.02 | 0 | 2.01 | 0.03 | 0.01 | 0 | 2.14 | 4.12 | 0.43 | 0.41 | 0 |
| 2.55 | 0.27 | 0.05 | 2.79 | 0.24 | 0.17 | 0 | 3.09 | 0.09 | 0.01 | 0 | 1.45 | 3.94 | 0.78 | 0.74 | 0.08 |
| 2.65 | 0.33 | 0.10 | 2.11 | 0.59 | 0.25 | 0.02 | 3.60 | 0.16 | 0.05 | 0 | 0.94 | 3.36 | 1.05 | 1.33 | 0.62 |
| 2.75 | 0.51 | 0.16 | 1.42 | 0.71 | 0.38 | 0.01 | 3.45 | 0.31 | 0.17 | 0 | 0.78 | 2.58 | 1.16 | 1.69 | 0.79 |
| 2.85 | 0.74 | 0.27 | 1.04 | 0.81 | 0.50 | 0.08 | 2.85 | 0.51 | 0.21 | 0.01 | 0.63 | 1.75 | 1.11 | 1.45 | 0.95 |
| 2.95 | 0.96 | 0.43 | 0.82 | 0.94 | 0.72 | 0.13 | 2.33 | 0.78 | 0.41 | 0.05 | 0.55 | 1.36 | 1.16 | 1.42 | 1.26 |
| 3.05 | 1.21 | 0.61 | 0.70 | 1.22 | 1.08 | 0.21 | 1.80 | 0.93 | 0.53 | 0.13 | 0.49 | 1.19 | 0.94 | 1.57 | 1.94 |
| 3.15 | 1.22 | 0.83 | 0.58 | 1.21 | 1.14 | 0.35 | 1.46 | 1.05 | 0.76 | 0.29 | 0.53 | 0.95 | 1.14 | 1.48 | 1.49 |
| 3.25 | 1.28 | 1.00 | 0.48 | 1.31 | 1.31 | 0.54 | 1.19 | 1.18 | 0.79 | 0.55 | 0.52 | 0.71 | 1.08 | 1.65 | 1.66 |
| 3.35 | 1.39 | 1.29 | 0.45 | 1.41 | 1.30 | 0.74 | 0.93 | 1.38 | 1.00 | 0.85 | 0.53 | 0.68 | 1.06 | 1.74 | 1.76 |
| 3.45 | 1.41 | 1.36 | 0.44 | 1.28 | 1.45 | 0.84 | 0.80 | 1.48 | 1.05 | 1.16 | 0.51 | 0.65 | 1.20 | 1.15 | 1.85 |
| 3.55 | 1.63 | 1.47 | 0.42 | 1.38 | 1.61 | 1.03 | 0.73 | 1.45 | 1.23 | 1.49 | 0.53 | 0.66 | 1.09 | 1.23 | 1.96 |
| 3.65 | 1.50 | 1.50 | 0.43 | 1.37 | 1.55 | 1.18 | 0.64 | 1.50 | 1.19 | 1.71 | 0.58 | 0.60 | 1.20 | 1.57 | 1.27 |
| 3.75 | 1.39 | 1.55 | 0.44 | 1.35 | 1.50 | 1.29 | 0.60 | 1.49 | 1.23 | 1.81 | 0.63 | 0.60 | 0.91 | 1.43 | 1.49 |
| 3.85 | 1.53 | 1.59 | 0.50 | 1.25 | 1.42 | 1.38 | 0.57 | 1.49 | 1.41 | 1.88 | 0.60 | 0.60 | 0.88 | 1.32 | 1.22 |
| 3.95 | 1.37 | 1.53 | 0.52 | 1.14 | 1.40 | 1.44 | 0.54 | 1.45 | 1.49 | 1.94 | 0.67 | 0.67 | 0.90 | 1.29 | 1.44 |
| 4.05 | 1.37 | 1.53 | 0.51 | 1.16 | 1.40 | 1.47 | 0.54 | 1.38 | 1.44 | 1.87 | 0.70 | 0.63 | 0.99 | 1.30 | 1.00 |
| 4.15 | 1.34 | 1.46 | 0.58 | 1.06 | 1.45 | 1.52 | 0.56 | 1.31 | 1.38 | 1.83 | 0.72 | 0.62 | 0.83 | 1.16 | 1.18 |
| 4.25 | 1.22 | 1.45 | 0.63 | 1.08 | 1.30 | 1.49 | 0.56 | 1.38 | 1.33 | 1.73 | 0.75 | 0.65 | 0.76 | 1.23 | 1.15 |
| 4.35 | 1.32 | 1.40 | 0.67 | 1.05 | 1.24 | 1.41 | 0.58 | 1.27 | 1.34 | 1.59 | 0.79 | 0.74 | 0.80 | 0.98 | 0.93 |
| 4.45 | 1.16 | 1.32 | 0.70 | 0.91 | 1.13 | 1.51 | 0.61 | 1.24 | 1.32 | 1.40 | 0.83 | 0.71 | 0.67 | 0.97 | 0.86 |
| 4.55 | 0.98 | 1.28 | 0.78 | 0.90 | 1.04 | 1.35 | 0.62 | 1.18 | 1.15 | 1.27 | 0.91 | 0.74 | 0.83 | 0.95 | 1.27 |
| 4.65 | 1.04 | 1.21 | 0.88 | 0.80 | 0.99 | 1.28 | 0.67 | 1.13 | 1.31 | 1.16 | 0.94 | 0.83 | 0.72 | 0.96 | 0.61 |
| 4.75 | 0.96 | 1.27 | 0.85 | 0.80 | 1.00 | 1.27 | 0.71 | 1.14 | 1.11 | 1.08 | 0.99 | 0.81 | 0.72 | 1.04 | 0.75 |
| 4.85 | 0.74 | 1.20 | 1.00 | 0.85 | 1.10 | 1.21 | 0.75 | 1.02 | 1.11 | 0.99 | 1.07 | 0.85 | 0.80 | 0.92 | 0.93 |
| 4.95 | 0.92 | 1.08 | 1.03 | 0.78 | 0.93 | 1.22 | 0.82 | 0.97 | 1.22 | 0.93 | 1.07 | 0.91 | 0.64 | 0.91 | 0.92 |
| 5.05 | 0.85 | 1.02 | 1.11 | 0.78 | 0.80 | 1.18 | 0.84 | 0.95 | 0.98 | 0.91 | 1.13 | 0.97 | 0.81 | 0.93 | 0.90 |
| 5.15 | 0.83 | 1.02 | 1.13 | 0.78 | 0.81 | 1.17 | 0.90 | 0.85 | 1.04 | 0.85 | 1.15 | 1.02 | 0.69 | 0.85 | 0.95 |
| 5.25 | 0.68 | 0.89 | 1.19 | 0.78 | 0.89 | 1.08 | 0.99 | 0.81 | 0.96 | 0.82 | 1.24 | 1.08 | 0.71 | 0.88 | 0.85 |
| 5.35 | 0.66 | 0.86 | 1.26 | 0.80 | 0.74 | 1.04 | 1.04 | 0.81 | 0.99 | 0.78 | 1.27 | 1.12 | 0.86 | 0.76 | 0.84 |
| 5.45 | 0.79 | 0.79 | 1.26 | 0.75 | 0.77 | 1.01 | 1.11 | 0.84 | 0.91 | 0.75 | 1.21 | 1.12 | 0.67 | 0.95 | 0.83 |
| 5.55 | 0.64 | 0.76 | 1.34 | 0.87 | 0.74 | 0.95 | 1.13 | 0.78 | 0.93 | 0.76 | 1.28 | 1.22 | 0.81 | 0.87 | 0.69 |
| 5.65 | 0.76 | 0.75 | 1.30 | 0.88 | 0.76 | 0.92 | 1.20 | 0.82 | 0.81 | 0.74 | 1.23 | 1.26 | 0.83 | 0.84 | 0.74 |
| 5.75 | 0.76 | 0.77 | 1.31 | 0.84 | 0.84 | 0.81 | 1.23 | 0.82 | 0.84 | 0.73 | 1.19 | 1.18 | 0.84 | 0.92 | 0.71 |
| 5.85 | 0.83 | 0.74 | 1.28 | 0.84 | 0.84 | 0.82 | 1.26 | 0.87 | 0.86 | 0.72 | 1.25 | 1.18 | 0.91 | 0.99 | 0.72 |
| 5.95 | 0.74 | 0.77 | 1.25 | 0.98 | 0.87 | 0.81 | 1.26 | 0.85 | 0.84 | 0.73 | 1.17 | 1.22 | 1.05 | 0.87 | 0.71 |

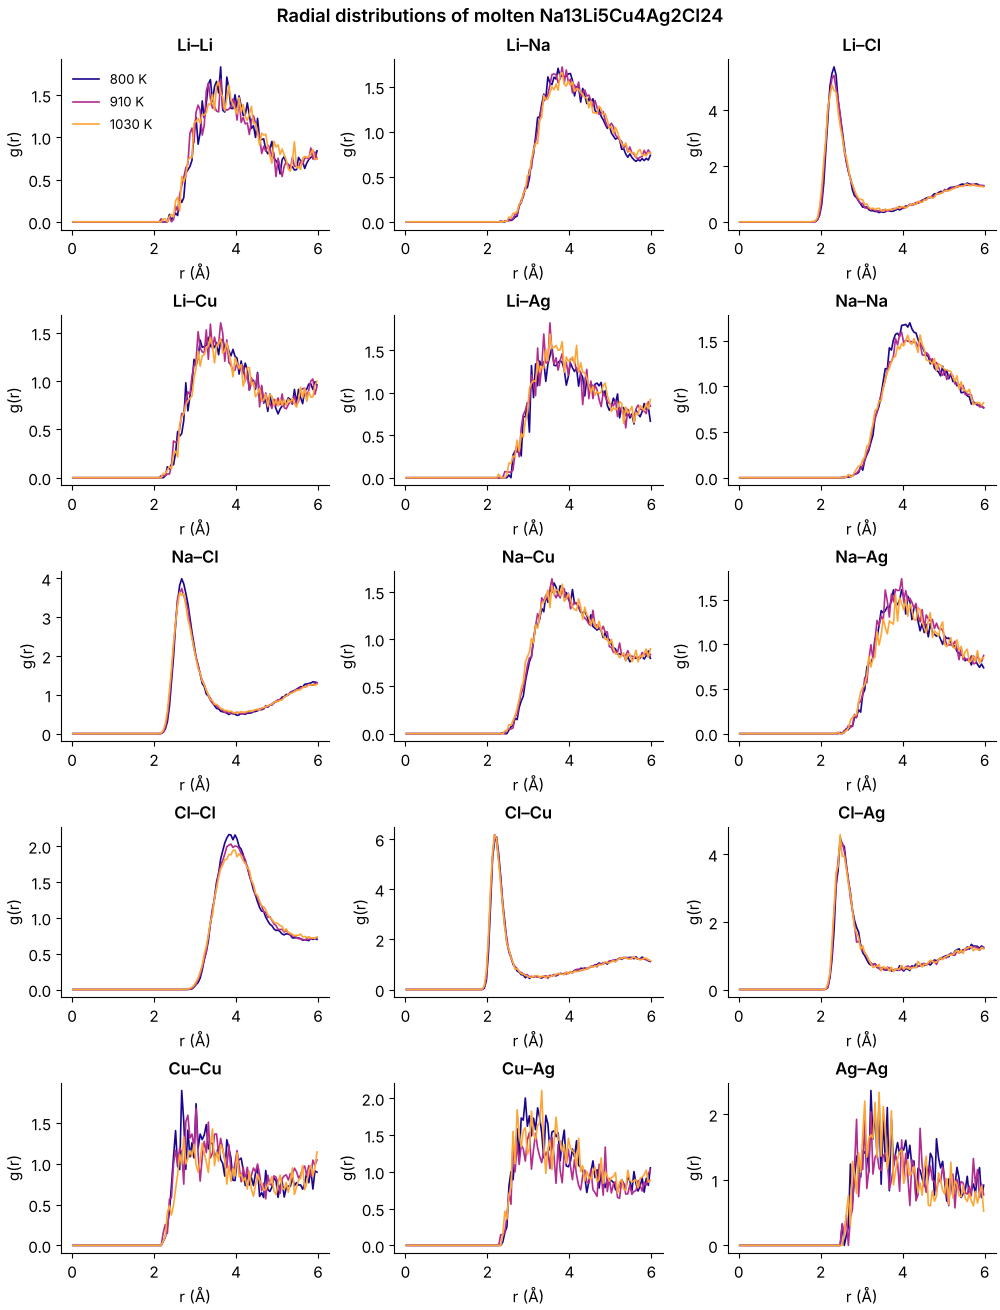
The radial distribution of each pair of elements in molten Na13Li5Cu4Ag2Cl24, at 800, 910 and 1030 K.

The number of neighbours is the integral of 4πr²ρ g(r) out to the minimum after the first peak, on the finer steps. A peak under 0.8 doesn't count, and a pair is left out unless g(r), smoothed, then falls to under 1 and under 0.6 of the peak within the range gathered.

| T (K) | Pair | Peak (Å) | Height | Minimum (Å) | Of the second round the first | Of the first round the second |
| --- | --- | --- | --- | --- | --- | --- |
| 800 | Li–Li | 3.62 | 1.8 | 5.40 | 2.38 | 2.38 |
| 910 | Li–Li | 3.33 | 1.6 | 5.15 | 2.00 | 2.00 |
| 1030 | Li–Li | 3.58 | 1.7 | 5.30 | 2.19 | 2.19 |
| 800 | Li–Na | 3.73 | 1.7 | 5.70 | 7.67 | 2.95 |
| 910 | Li–Na | 3.83 | 1.7 | 5.70 | 7.56 | 2.91 |
| 800 | Li–Cl | 2.33 | 5.5 | 3.50 | 4.16 | 0.87 |
| 910 | Li–Cl | 2.33 | 5.2 | 3.60 | 4.20 | 0.87 |
| 1030 | Li–Cl | 2.27 | 4.9 | 3.55 | 4.07 | 0.85 |
| 800 | Li–Cu | 3.33 | 1.5 | 5.05 | 1.53 | 1.91 |
| 910 | Li–Cu | 3.62 | 1.6 | 5.25 | 1.64 | 2.05 |
| 1030 | Li–Cu | 3.62 | 1.4 | 5.05 | 1.40 | 1.75 |
| 800 | Li–Ag | 3.58 | 1.5 | 5.60 | 1.03 | 2.58 |
| 910 | Li–Ag | 3.53 | 1.8 | 5.40 | 0.92 | 2.29 |
| 1030 | Li–Ag | 3.53 | 1.7 | 5.60 | 1.01 | 2.52 |
| 800 | Na–Cl | 2.68 | 4.0 | 4.05 | 5.65 | 3.06 |
| 910 | Na–Cl | 2.68 | 3.7 | 4.20 | 5.79 | 3.14 |
| 1030 | Na–Cl | 2.62 | 3.6 | 4.05 | 5.34 | 2.89 |
| 800 | Na–Cu | 3.62 | 1.6 | 5.50 | 2.10 | 6.82 |
| 910 | Na–Cu | 3.58 | 1.6 | 5.65 | 2.19 | 7.13 |
| 1030 | Na–Cu | 3.83 | 1.6 | 5.55 | 2.02 | 6.58 |
| 910 | Na–Ag | 3.98 | 1.7 | 5.75 | 1.19 | 7.71 |
| 1030 | Na–Ag | 3.93 | 1.5 | 5.70 | 1.08 | 6.99 |
| 800 | Cl–Cl | 3.83 | 2.2 | 5.75 | 14.00 | 14.00 |
| 910 | Cl–Cl | 3.88 | 2.0 | 5.70 | 13.35 | 13.35 |
| 800 | Cl–Cu | 2.23 | 6.1 | 3.35 | 0.58 | 3.50 |
| 910 | Cl–Cu | 2.18 | 6.2 | 3.30 | 0.56 | 3.38 |
| 1030 | Cl–Cu | 2.18 | 6.2 | 3.10 | 0.51 | 3.06 |
| 800 | Cl–Ag | 2.48 | 4.5 | 3.80 | 0.40 | 4.82 |
| 910 | Cl–Ag | 2.53 | 4.3 | 3.85 | 0.40 | 4.78 |
| 1030 | Cl–Ag | 2.48 | 4.6 | 3.80 | 0.38 | 4.58 |
| 800 | Cu–Cu | 2.68 | 1.9 | 4.65 | 1.17 | 1.17 |
| 910 | Cu–Cu | 2.83 | 1.6 | 4.75 | 1.20 | 1.20 |
| 800 | Cu–Ag | 2.93 | 2.0 | 5.20 | 0.94 | 1.88 |
| 910 | Cu–Ag | 3.18 | 1.5 | 5.55 | 0.94 | 1.88 |
| 800 | Ag–Ag | 3.23 | 2.4 | 5.50 | 1.16 | 1.16 |
| 910 | Ag–Ag | 3.23 | 2.0 | 5.60 | 1.03 | 1.03 |
| 1030 | Ag–Ag | 3.43 | 2.3 | 5.75 | 1.08 | 1.08 |

## Diffusion

The mean squared displacement of Li, in Å²:

| Time (ps) | 800 K | 910 K | 1030 K |
| --- | --- | --- | --- |
| 0.1 | 0.63 | 0.78 | 0.93 |
| 0.2 | 1.08 | 1.33 | 1.62 |
| 0.3 | 1.47 | 1.85 | 2.29 |
| 0.4 | 1.84 | 2.33 | 2.92 |
| 0.7 | 2.84 | 3.72 | 4.80 |
| 1.2 | 4.39 | 6.00 | 7.88 |
| 1.9 | 6.53 | 9.17 | 12.07 |
| 3.1 | 10.17 | 14.64 | 19.07 |
| 5.0 | 16.06 | 22.70 | 29.95 |
| 7.5 | 24.50 | 33.08 | 45.57 |
| 10.0 | 32.95 | 42.75 | 59.77 |
| 12.5 | 42.00 | 51.69 | 75.80 |
| 15.0 | 49.86 | 60.37 | 92.20 |
| 17.5 | 60.44 | 71.59 | 108.76 |
| 20.0 | 68.29 | 80.32 | 124.71 |

The mean squared displacement of Na, in Å²:

| Time (ps) | 800 K | 910 K | 1030 K |
| --- | --- | --- | --- |
| 0.1 | 0.51 | 0.59 | 0.68 |
| 0.2 | 1.00 | 1.23 | 1.43 |
| 0.3 | 1.38 | 1.75 | 2.08 |
| 0.4 | 1.72 | 2.24 | 2.68 |
| 0.7 | 2.64 | 3.59 | 4.42 |
| 1.2 | 4.05 | 5.75 | 7.19 |
| 1.9 | 5.99 | 8.74 | 10.95 |
| 3.1 | 9.23 | 13.94 | 17.17 |
| 5.0 | 14.37 | 22.08 | 27.07 |
| 7.5 | 21.09 | 32.89 | 40.46 |
| 10.0 | 27.94 | 43.36 | 53.34 |
| 12.5 | 34.52 | 53.81 | 66.95 |
| 15.0 | 40.90 | 64.53 | 79.73 |
| 17.5 | 47.73 | 75.90 | 93.26 |
| 20.0 | 54.46 | 86.77 | 106.62 |

The mean squared displacement of Cl, in Å²:

| Time (ps) | 800 K | 910 K | 1030 K |
| --- | --- | --- | --- |
| 0.1 | 0.34 | 0.39 | 0.45 |
| 0.2 | 0.70 | 0.85 | 1.00 |
| 0.3 | 0.97 | 1.21 | 1.47 |
| 0.4 | 1.21 | 1.53 | 1.90 |
| 0.7 | 1.82 | 2.41 | 3.09 |
| 1.2 | 2.72 | 3.75 | 4.95 |
| 1.9 | 3.96 | 5.61 | 7.43 |
| 3.1 | 6.02 | 8.71 | 11.62 |
| 5.0 | 9.20 | 13.66 | 18.24 |
| 7.5 | 13.42 | 19.98 | 26.94 |
| 10.0 | 17.65 | 26.54 | 35.48 |
| 12.5 | 21.91 | 33.10 | 44.06 |
| 15.0 | 26.24 | 40.11 | 53.01 |
| 17.5 | 30.58 | 47.81 | 62.29 |
| 20.0 | 34.57 | 55.44 | 71.20 |

The mean squared displacement of Cu, in Å²:

| Time (ps) | 800 K | 910 K | 1030 K |
| --- | --- | --- | --- |
| 0.1 | 0.24 | 0.27 | 0.30 |
| 0.2 | 0.73 | 0.83 | 0.93 |
| 0.3 | 1.23 | 1.42 | 1.59 |
| 0.4 | 1.67 | 1.95 | 2.21 |
| 0.7 | 2.74 | 3.33 | 3.86 |
| 1.2 | 4.26 | 5.46 | 6.41 |
| 1.9 | 6.38 | 8.35 | 9.96 |
| 3.1 | 10.01 | 13.27 | 16.02 |
| 5.0 | 15.34 | 21.07 | 25.15 |
| 7.5 | 22.61 | 31.47 | 37.07 |
| 10.0 | 30.03 | 41.74 | 48.50 |
| 12.5 | 36.58 | 52.57 | 59.43 |
| 15.0 | 42.93 | 63.29 | 70.31 |
| 17.5 | 49.37 | 74.27 | 83.06 |
| 20.0 | 55.63 | 85.73 | 95.36 |

The mean squared displacement of Ag, in Å²:

| Time (ps) | 800 K | 910 K | 1030 K |
| --- | --- | --- | --- |
| 0.1 | 0.16 | 0.18 | 0.20 |
| 0.2 | 0.52 | 0.60 | 0.68 |
| 0.3 | 0.96 | 1.14 | 1.29 |
| 0.4 | 1.42 | 1.69 | 1.95 |
| 0.7 | 2.63 | 3.23 | 3.86 |
| 1.2 | 4.31 | 5.36 | 6.64 |
| 1.9 | 6.60 | 8.18 | 10.37 |
| 3.1 | 10.44 | 13.00 | 16.21 |
| 5.0 | 16.90 | 20.91 | 24.33 |
| 7.5 | 25.65 | 31.55 | 35.94 |
| 10.0 | 35.61 | 40.96 | 46.80 |
| 12.5 | 44.41 | 50.54 | 58.05 |
| 15.0 | 52.52 | 60.97 | 71.40 |
| 17.5 | 59.68 | 70.61 | 84.49 |
| 20.0 | 67.72 | 79.73 | 97.18 |

D is a sixth of the slope between a tenth and four tenths of the run, with an error from resampling the atoms. The table has it in 10⁻⁵ cm²/s, which is a tenth of an Å²/ps.

| Element | 800 K | 910 K | 1030 K |
| --- | --- | --- | --- |
| Li | 5.84 ± 0.78 | 6.37 ± 0.60 | 10.55 ± 1.23 |
| Na | 4.44 ± 0.31 | 7.17 ± 0.48 | 8.83 ± 0.47 |
| Cl | 2.83 ± 0.11 | 4.63 ± 0.21 | 5.88 ± 0.27 |
| Cu | 4.46 ± 0.48 | 7.17 ± 0.65 | 7.72 ± 0.74 |
| Ag | 5.65 ± 0.90 | 6.54 ± 1.02 | 8.10 ± 1.75 |

## Ionic conductivity

If the ions moved independently with their nominal charges, σ would be Σ N q² D / (V kT), which is 16.02 S/cm when q is in e, D in Å²/ps, V in Å³ and kT in eV. At 800 K that is 16.02 × (40 × 1² × 0.5845 + 104 × 1² × 0.4440 + 192 × 1² × 0.2834 + 32 × 1² × 0.4459 + 16 × 1² × 0.5653)/(10289 × 0.0689) = 3.33 S/cm. Ions that are bound in a complex move together and carry less. So the second value uses the growth of the squared total dipole, Σ q r, between 1 and 3 ps, in the place of 6 t Σ N q² D. Its error is from five blocks.

| T (K) | Independent (S/cm) | Dipole's growth over 6 t V (e²/Å ps) | Together (S/cm) |
| --- | --- | --- | --- |
| 800 | 3.33 ± 0.12 | 1.21e-2 ± 1.45e-3 | 2.81 ± 0.34 |
| 910 | 4.27 ± 0.14 | 1.48e-2 ± 1.05e-3 | 3.03 ± 0.21 |
| 1030 | 4.67 ± 0.15 | 2.04e-2 ± 5.53e-3 | 3.68 ± 1.00 |

## Viscosity

The viscosity is V/kT times the integral of a shear stress's correlation with itself. Five independent shear stresses were followed, each in two halves of the run, and the error is the standard error of those ten. The table has the integral in mPa s against its upper limit.

| Limit (ps) | 800 K | 910 K | 1030 K |
| --- | --- | --- | --- |
| 0.2 | 0.80 ± 0.04 | 0.74 ± 0.04 | 0.65 ± 0.04 |
| 0.4 | 1.08 ± 0.08 | 0.99 ± 0.07 | 0.81 ± 0.07 |
| 0.6 | 1.25 ± 0.11 | 1.09 ± 0.10 | 0.87 ± 0.10 |
| 0.8 | 1.36 ± 0.16 | 1.12 ± 0.11 | 0.93 ± 0.11 |
| 1.0 | 1.49 ± 0.18 | 1.17 ± 0.11 | 0.97 ± 0.13 |
| 1.2 | 1.56 ± 0.19 | 1.23 ± 0.12 | 0.97 ± 0.13 |
| 1.4 | 1.60 ± 0.18 | 1.24 ± 0.14 | 0.98 ± 0.13 |
| 1.6 | 1.65 ± 0.20 | 1.22 ± 0.16 | 0.93 ± 0.15 |
| 1.8 | 1.73 ± 0.22 | 1.25 ± 0.17 | 0.87 ± 0.15 |
| 2.0 | 1.75 ± 0.23 | 1.24 ± 0.18 | 0.87 ± 0.16 |
| 2.2 | 1.76 ± 0.25 | 1.25 ± 0.19 | 0.86 ± 0.18 |
| 2.4 | 1.78 ± 0.26 | 1.20 ± 0.20 | 0.87 ± 0.20 |
| 2.6 | 1.82 ± 0.26 | 1.13 ± 0.21 | 0.89 ± 0.20 |
| 2.8 | 1.86 ± 0.27 | 1.09 ± 0.22 | 0.90 ± 0.21 |
| 3.0 | 1.91 ± 0.28 | 1.06 ± 0.21 | 0.91 ± 0.23 |
| 3.2 | 1.97 ± 0.29 | 1.07 ± 0.22 | 0.96 ± 0.23 |
| 3.4 | 1.98 ± 0.32 | 1.09 ± 0.23 | 0.97 ± 0.23 |
| 3.6 | 1.97 ± 0.34 | 1.09 ± 0.23 | 0.98 ± 0.24 |
| 3.8 | 1.96 ± 0.36 | 1.14 ± 0.22 | 1.02 ± 0.22 |
| 4.0 | 1.91 ± 0.36 | 1.19 ± 0.22 | 1.04 ± 0.20 |

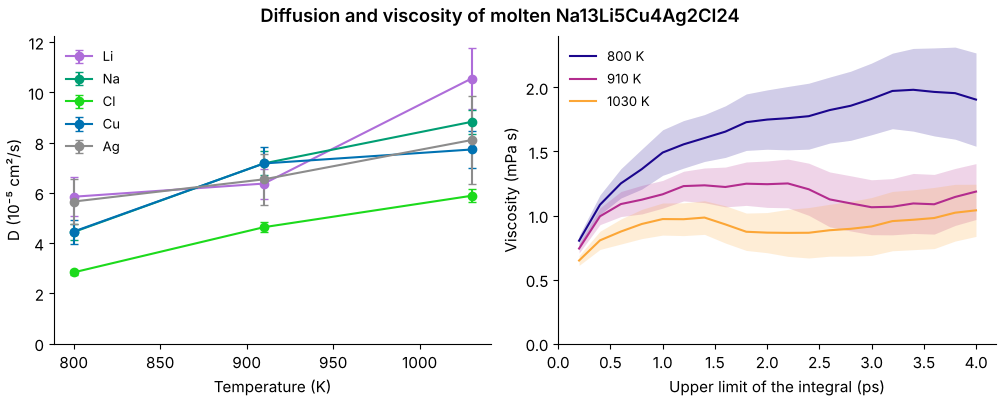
Each element's diffusion coefficient in molten Na13Li5Cu4Ag2Cl24 against temperature (left), and the Green–Kubo integral of its shear stress with its standard error (right). Its noise grows with the limit, so a viscosity is read from the first stretch that rises by under 15%, if there is one, and leaves out any later drift.

Noise grows with the limit, so the value taken is the mean over the first stretch, from 0.6, 1, 1.4 or 2 ps to twice that, in which the integral rises by under 15%. Half that stretch's change is added to its error in quadrature. Failing such a stretch the last is used, and gives only a lower limit if the rise is larger than the error. At 800 K it is 1.88 ± 0.30 mPa s, from 2 to 4 ps. At 910 K it is 1.15 ± 0.13 mPa s, from 0.6 to 1.2 ps. At 1030 K it is 0.94 ± 0.13 mPa s, from 0.6 to 1.2 ps.
